# Growing a film: the amorphous limit and substrates: RbYbAu3, polymorph S27

The nominal charges in RbYbAu3 are Rb +1, Yb +2 and Au -1.

Five copies of S1, of 100 atoms each, were melted in the learned potential at 2000 K, which is superheated and no melting point, and held there for 8 ps. Each liquid was relaxed as it stood, and also cooled from 1500 to 400 K at 34.4 K/ps and then relaxed.

To melt it, the crystal was expanded and heated in steps. The slowest element's mean square displacement in each step, as the median of the five, and then in each held liquid over its second half:
```
1200 K  0.59 Å²
1600 K  1.57 Å²
2000 K  4.56 Å²
in the liquids: 8.7 7.0 8.2 8.5 4.5 Å²
```

Energies in meV/atom at 0 K. Strongest Bragg peak (S1 has 1.00; above 0.5 not counted as a glass). Share of the nominal anions bonded to another one.
```
melt  quench   E - E(S1)  V/V(S1)  Bragg peak  paired anions
   1  at once     +163.7     1.06        0.15           1.00
   2  at once     +149.4     1.03        0.18           1.00
   3  at once     +151.3     1.03        0.18           1.00
   4  at once     +143.4     1.05        0.15           1.00
   5  at once     +146.5     1.04        0.24           1.00
   1  cooled      +116.4     1.02        0.19           1.00
   2  cooled      +127.7     1.06        0.18           1.00
   3  cooled      +126.8     1.05        0.16           1.00
   4  cooled      +120.1     1.02        0.13           1.00
   5  cooled      +126.8     1.05        0.13           1.00
at once: 5 glasses, lowest +143.4, mean +150.9, standard deviation 7.8
cooled: 5 glasses, lowest +116.4, mean +123.6, standard deviation 5.0
```

The samples are small and were cooled in picoseconds, so a real amorphous film would lie lower, and the limit is an upper bound. The standard deviation is between melts, and leaves out the error of the potential. Only lattices were compared, with nothing calculated of the interface or of reactions at it. Matches in large cells often arise by chance.

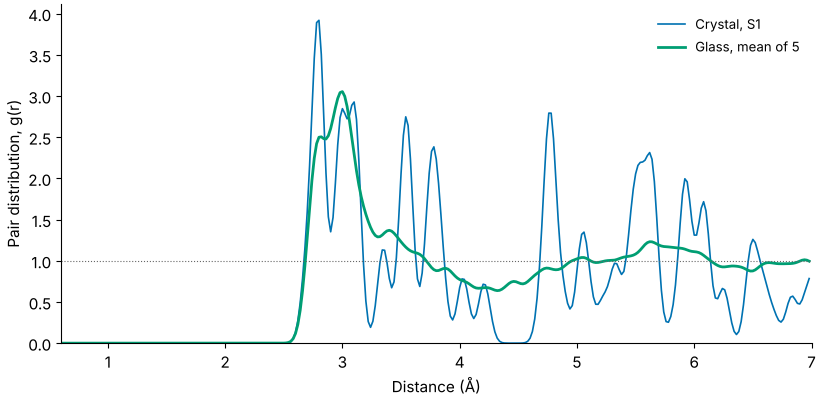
The pair distribution of all atoms in S1 and in the cooled glasses, broadened by 0.05 Å.

Each close polymorph's matches follow. Planes are indexed in the conventional cell on the first line, and a positive strain stretches the film.

```
S27: P1, a b c 4.698 4.698 61.891, angles 90.7 90.2 120.0, from DFT
substrate  face        film plane  cells, film:substrate  area (Å²)  film's strains (%)
Al2O3      (0 0 0 1)   (0 0 1)                       1:1       19.5  +1.11 +1.06
CdTe       (1 1 1)     (0 0 1)                       1:1       18.4  -1.81 -1.85
Pt         (1 1 1)     (0 0 1)                       1:3       20.0  +2.43 +2.38
substrates that match: 3 of 29
```

```
S2: P-1, a b c 4.726 4.727 15.806, angles 82.1 88.0 60.0, from DFT
substrate  face        film plane  cells, film:substrate  area (Å²)  film's strains (%)
Al2O3      (0 0 0 1)   (0 0 1)                       1:1       19.5  +0.51 +0.44
Pt         (1 1 1)     (0 0 1)                       1:3       20.0  +1.82 +1.76
CdTe       (1 1 1)     (0 0 1)                       1:1       18.4  -2.39 -2.45
substrates that match: 3 of 29
```

```
S17: P-1, a b c 4.726 4.730 15.984, angles 95.3 92.8 120.0, from DFT
substrate  face        film plane  cells, film:substrate  area (Å²)  film's strains (%)
Al2O3      (0 0 0 1)   (0 0 1)                       1:1       19.5  +0.51 +0.38
Pt         (1 1 1)     (0 0 1)                       1:3       20.0  +1.82 +1.69
CdTe       (1 1 1)     (0 0 1)                       1:1       18.4  -2.39 -2.51
substrates that match: 3 of 29
```

```
S1: Pmmn, a b c 4.878 5.523 9.472, angles 90.0 90.0 90.0, from DFT
substrate  face        film plane  cells, film:substrate  area (Å²)  film's strains (%)
Pt         (1 1 1)     (0 0 1)                       1:4       26.7  +0.59 -1.37
SrTiO3     (1 1 1)     (1 0 0)                       1:2       52.6  +0.78 -0.22
ZnO        (0 0 0 1)   (0 0 1)                       2:6       54.2  +1.31 -0.66
KTaO3      (1 1 1)     (0 0 1)                       2:2       54.9  +1.95 -0.03
Si         (0 0 1)     (1 0 1)                       1:4       59.1  +2.01 -1.61
CaF2       (0 0 1)     (1 0 1)                       1:4       58.6  +1.61 -2.01
substrates that match: 13 of 29, the first 6 shown
```

```
S24: Cm, a b c 8.179 4.724 31.339, angles 90.0 90.1 90.0, from DFT
substrate  face        film plane  cells, film:substrate  area (Å²)  film's strains (%)
Al2O3      (0 0 0 1)   (0 0 1)                       1:1       19.5  +0.58 +0.55
Pt         (1 1 1)     (0 0 1)                       1:3       20.0  +1.89 +1.86
CdTe       (1 1 1)     (0 0 1)                       1:1       18.4  -2.32 -2.35
substrates that match: 3 of 29
```

```
S21: P1, a b c 4.702 4.702 61.918, angles 89.9 89.8 60.0, from the potential
substrate  face        film plane  cells, film:substrate  area (Å²)  film's strains (%)
CdTe       (1 1 1)     (0 0 1)                       1:1       18.1  -2.72 -2.73
Al2O3      (0 0 0 1)   (0 0 1)                       1:1       19.5  +0.87 +0.86
Pt         (1 1 1)     (0 0 1)                       1:3       20.0  +2.19 +2.18
substrates that match: 3 of 29
```

```
S23: P1, a b c 4.701 4.703 62.075, angles 88.8 87.9 60.0, from the potential
substrate  face        film plane  cells, film:substrate  area (Å²)  film's strains (%)
CdTe       (1 1 1)     (0 0 1)                       1:1       18.1  -2.71 -2.75
Al2O3      (0 0 0 1)   (0 0 1)                       1:1       19.5  +0.89 +0.85
Pt         (1 1 1)     (0 0 1)                       1:3       20.0  +2.20 +2.16
substrates that match: 3 of 29
```

```
S22: P1, a b c 4.701 4.702 61.938, angles 88.9 88.1 60.0, from the potential
substrate  face        film plane  cells, film:substrate  area (Å²)  film's strains (%)
CdTe       (1 1 1)     (0 0 1)                       1:1       18.1  -2.70 -2.75
Al2O3      (0 0 0 1)   (0 0 1)                       1:1       19.5  +0.89 +0.84
Pt         (1 1 1)     (0 0 1)                       1:3       20.0  +2.21 +2.16
substrates that match: 3 of 29
```

Those substrates' conventional cells, in Å, as relaxed in r²SCAN+rVV10:
```
Al2O3    R-3c      4.750 4.750 12.962
CdTe     F-43m     6.523 6.523 6.523
Pt       Fm-3m     3.929 3.929 3.929
SrTiO3   Pm-3m     3.897 3.897 3.897
ZnO      P6_3mc    3.231 3.231 5.201
KTaO3    Pm-3m     3.982 3.982 3.982
Si       Fd-3m     5.434 5.434 5.434
CaF2     Fm-3m     5.413 5.413 5.413
```

Those substrates' conventional cells, in Å, as relaxed in the learned potential:
```
CdTe     F-43m     6.469 6.469 6.469
Al2O3    R-3c      4.743 4.743 12.946
Pt       Fm-3m     3.923 3.923 3.923
```
